# Powder patterns and thermal motion: MgTiH2N, polymorph F2

DFT here is VASP in r²SCAN+rVV10.

The nominal charges in MgTiH2N are Mg +2, Ti +3, H -1 and N -3.

The phonons here are calculated in the learned interatomic potential that was used for the structure search.

A powder pattern is how a laboratory would recognise the phase. The lines' places follow from the cell by Bragg's law, λ = 2d sin θ, and their strengths from the structure factor F = Σ f·exp(−2π² g·U·g)·exp(2πi g·r), summed over the atoms. Here g is the reciprocal vector of length 1/d, r an atom's place, U its tensor of mean square displacements, and f its scattering strength. For X-rays f starts at the atomic number and falls with sin θ/λ, and for neutrons it's a fixed length, which doesn't grow with the atomic number. Both come from standard tables for neutral, natural atoms. The wavelength is set to λ = 1.5406 Å (copper Kα₁) throughout.

Polymorph F2's values are those of ordering F2-1 (R3m, 40 atoms) alone. It stands for 100% of the weight at 300 K, which is its own and that of any other orderings that weren't calculated and are assigned to it. It is periodic, so disorder among the sites isn't included.

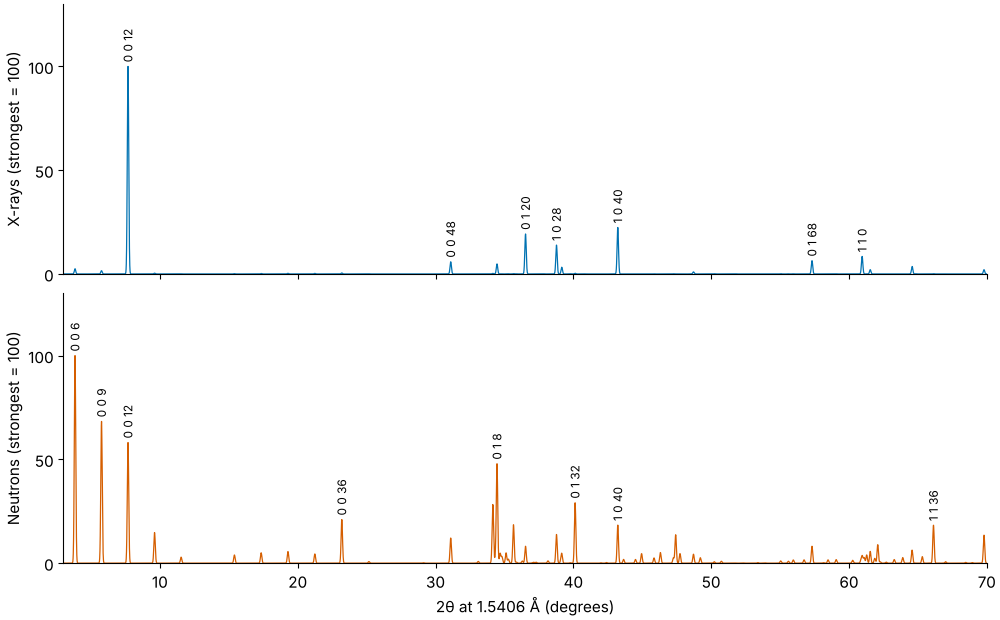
The calculated powder pattern of F2, for X-rays (top) and neutrons (bottom). Lines are given a full width of 0.12°, and some strong peaks are labelled, in the conventional cell of F2, by the reflection that adds the most at their top.

## Polymorph F2

DFT's static cell, in R3m, has a = 3.017, b = 3.017 and c = 137.041 Å, with α = 90.0°, β = 90.0° and γ = 120.0°. The thermal strain comes from the learned potential's phonons in twelve strained cells. To first order it is the elastic compliance times Σ E·γ/V, where E is a mode's energy with its zero-point part, γ its Grüneisen tensor and V the volume. At 300 K that gives 0.69%, 0.69% and 0.64% along a, b and c. The cell then has a = 3.038, b = 3.038 and c = 137.916 Å, with α = 90.0°, β = 90.0° and γ = 120.0°, which is 2.0% larger in volume. The fractional coordinates are left as DFT's.

### Thermal motion

An atom of mass m has U = Σ E·e·e*/(m·ω²), averaged over the mesh's wave vectors and summed over the branches, where E is a mode's energy with its zero-point part and e the atom's part of its eigenvector. These come from the learned potential's harmonic phonons, on a mesh of 20×20×2. A finite mesh misses a little of the longest waves' motion. At 300 K the distinct sites have the following, in Å², with B = 8π²U for the mean.

| Element and Wyckoff letter | x | y | z | Least U | Middle | Greatest | Mean U | B |
| --- | --- | --- | --- | --- | --- | --- | --- | --- |
| H a | 0.3333 | 0.6667 | 0.6661 | 0.0193 | 0.0193 | 0.0208 | 0.0198 | 1.57 |
| H a | 0.6667 | 0.3333 | 0.4157 | 0.0201 | 0.0201 | 0.0225 | 0.0209 | 1.65 |
| H a | 0.0000 | 0.0000 | 0.4011 | 0.0194 | 0.0194 | 0.0211 | 0.0200 | 1.58 |
| H a | 0.6667 | 0.3333 | 0.4360 | 0.0146 | 0.0146 | 0.0197 | 0.0163 | 1.29 |
| H a | 0.3333 | 0.6667 | 0.4278 | 0.0151 | 0.0221 | 0.0221 | 0.0198 | 1.56 |
| H a | 0.3333 | 0.6667 | 0.4992 | 0.0195 | 0.0195 | 0.0222 | 0.0204 | 1.61 |
| H a | 0.6667 | 0.3333 | 0.4841 | 0.0193 | 0.0193 | 0.0207 | 0.0198 | 1.56 |
| H a | 0.3333 | 0.6667 | 0.5195 | 0.0145 | 0.0145 | 0.0193 | 0.0161 | 1.27 |
| H a | 0.0000 | 0.0000 | 0.5113 | 0.0149 | 0.0209 | 0.0209 | 0.0189 | 1.49 |
| H a | 0.0000 | 0.0000 | 0.5825 | 0.0200 | 0.0200 | 0.0227 | 0.0209 | 1.65 |
| H a | 0.3333 | 0.6667 | 0.5674 | 0.0194 | 0.0194 | 0.0209 | 0.0199 | 1.57 |
| H a | 0.0000 | 0.0000 | 0.6027 | 0.0149 | 0.0149 | 0.0197 | 0.0165 | 1.30 |
| H a | 0.6667 | 0.3333 | 0.5946 | 0.0153 | 0.0225 | 0.0225 | 0.0201 | 1.59 |
| H a | 0.6667 | 0.3333 | 0.6514 | 0.0201 | 0.0201 | 0.0227 | 0.0210 | 1.66 |
| H a | 0.6667 | 0.3333 | 0.6312 | 0.0148 | 0.0148 | 0.0196 | 0.0164 | 1.30 |
| H a | 0.0000 | 0.0000 | 0.6393 | 0.0154 | 0.0225 | 0.0225 | 0.0201 | 1.59 |
| N a | 0.0000 | 0.0000 | 0.3495 | 0.0037 | 0.0037 | 0.0048 | 0.0041 | 0.32 |
| N a | 0.3333 | 0.6667 | 0.3669 | 0.0034 | 0.0034 | 0.0043 | 0.0037 | 0.29 |
| N a | 0.6667 | 0.3333 | 0.3843 | 0.0037 | 0.0037 | 0.0048 | 0.0041 | 0.32 |
| N a | 0.0000 | 0.0000 | 0.4502 | 0.0034 | 0.0034 | 0.0046 | 0.0038 | 0.30 |
| N a | 0.3333 | 0.6667 | 0.4674 | 0.0037 | 0.0037 | 0.0050 | 0.0042 | 0.33 |
| N a | 0.6667 | 0.3333 | 0.5337 | 0.0034 | 0.0034 | 0.0044 | 0.0037 | 0.29 |
| N a | 0.0000 | 0.0000 | 0.5508 | 0.0037 | 0.0037 | 0.0048 | 0.0041 | 0.32 |
| N a | 0.3333 | 0.6667 | 0.6169 | 0.0037 | 0.0037 | 0.0048 | 0.0041 | 0.32 |
| Mg a | 0.3333 | 0.6667 | 0.3937 | 0.0050 | 0.0050 | 0.0063 | 0.0054 | 0.43 |
| Mg a | 0.0000 | 0.0000 | 0.4214 | 0.0058 | 0.0058 | 0.0399 | 0.0171 | 1.35 |
| Mg a | 0.0000 | 0.0000 | 0.4768 | 0.0051 | 0.0051 | 0.0067 | 0.0056 | 0.44 |
| Mg a | 0.6667 | 0.3333 | 0.5050 | 0.0058 | 0.0058 | 0.0314 | 0.0143 | 1.13 |
| Mg a | 0.6667 | 0.3333 | 0.5603 | 0.0051 | 0.0051 | 0.0064 | 0.0055 | 0.44 |
| Mg a | 0.3333 | 0.6667 | 0.5884 | 0.0058 | 0.0058 | 0.0384 | 0.0167 | 1.32 |
| Mg a | 0.3333 | 0.6667 | 0.6456 | 0.0058 | 0.0058 | 0.0389 | 0.0168 | 1.33 |
| Mg a | 0.3333 | 0.6667 | 0.3401 | 0.0050 | 0.0050 | 0.0063 | 0.0054 | 0.43 |
| Ti a | 0.0000 | 0.0000 | 0.3758 | 0.0036 | 0.0036 | 0.0047 | 0.0040 | 0.31 |
| Ti a | 0.6667 | 0.3333 | 0.3580 | 0.0036 | 0.0036 | 0.0047 | 0.0040 | 0.31 |
| Ti a | 0.6667 | 0.3333 | 0.4588 | 0.0033 | 0.0033 | 0.0050 | 0.0038 | 0.30 |
| Ti a | 0.3333 | 0.6667 | 0.4414 | 0.0030 | 0.0030 | 0.0039 | 0.0033 | 0.26 |
| Ti a | 0.3333 | 0.6667 | 0.5423 | 0.0033 | 0.0033 | 0.0047 | 0.0038 | 0.30 |
| Ti a | 0.0000 | 0.0000 | 0.5248 | 0.0030 | 0.0030 | 0.0038 | 0.0032 | 0.26 |
| Ti a | 0.0000 | 0.0000 | 0.6257 | 0.0031 | 0.0031 | 0.0045 | 0.0035 | 0.28 |
| Ti a | 0.6667 | 0.3333 | 0.6082 | 0.0031 | 0.0031 | 0.0045 | 0.0035 | 0.28 |

| T (K) | Mean U of H | Mean U of N | Mean U of Mg | Mean U of Ti |
| --- | --- | --- | --- | --- |
| 0 | 0.0161 | 0.0025 | 0.0034 | 0.0014 |
| 100 | 0.0166 | 0.0027 | 0.0048 | 0.0018 |
| 200 | 0.0178 | 0.0032 | 0.0077 | 0.0026 |
| 300 | 0.0192 | 0.0040 | 0.0109 | 0.0036 |
| 400 | 0.0209 | 0.0048 | 0.0142 | 0.0047 |
| 600 | 0.0253 | 0.0066 | 0.0210 | 0.0069 |
| 900 | 0.0332 | 0.0096 | 0.0312 | 0.0102 |

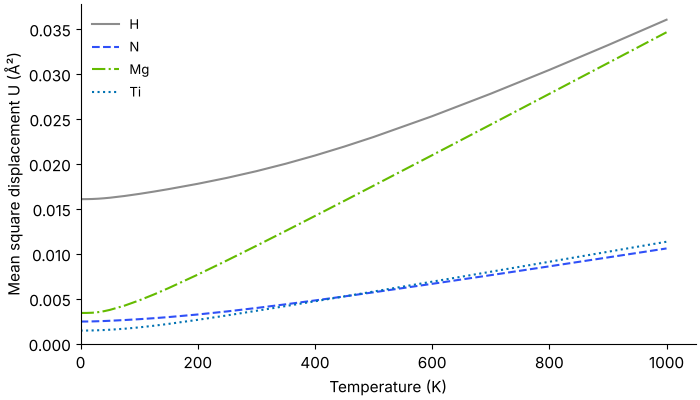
The harmonic mean square displacement along one direction in F2, averaged over directions and over each element's atoms. What remains at 0 K is zero-point motion.

### The strongest X-ray line, worked through

For 0 0 12, d = 11.4930 Å, so 2θ = 7.69° and sin θ/λ = 0.0435 per Å. Each element's sum is over its atoms in the calculated cell of 40, and holds their phases and thermal factors.

| Element | f (electrons) | Sum, real part | Imaginary part |
| --- | --- | --- | --- |
| H | 0.97 | 6.437 | −0.031 |
| N | 6.83 | −5.251 | 1.308 |
| Mg | 11.62 | 3.130 | −2.381 |
| Ti | 21.36 | −5.156 | 3.626 |

Adding f times each sum gives |F| = 118.9 electrons. The line's strength is |F|² times the number of equivalent reflections, 2, times the Lorentz and polarisation factor (1 + cos²2θ)/(sin²θ·cos θ) = 442.2. Neutrons have the same form without the factor 1 + cos²2θ.

### Lines

From 2θ = 3.1° to 70°, 59 distinct reflections reach 1% of the strongest for X-rays or for neutrons. Reflections that overlap are listed apart.

| h k l | d (Å) | 2θ (°) | Equivalents | X-ray F (electrons) | X-ray strength (strongest = 100) | Neutron F (fm) | Neutron strength (strongest = 100) |
| --- | --- | --- | --- | --- | --- | --- | --- |
| 0 0 6 | 22.9859 | 3.84 | 2 | 9.4 | 2.5 | 26.8 | 100.0 |
| 0 0 9 | 15.3240 | 5.76 | 2 | 11.2 | 1.6 | 33.2 | 68.3 |
| 0 0 12 | 11.4930 | 7.69 | 2 | 118.9 | 100.0 | 40.8 | 58.1 |
| 0 0 15 | 9.1944 | 9.61 | 2 | 9.0 | 0.4 | 25.6 | 14.7 |
| 0 0 18 | 7.6620 | 11.54 | 2 | 4.5 | 0.1 | 13.6 | 2.9 |
| 0 0 24 | 5.7465 | 15.41 | 2 | 9.1 | 0.1 | 21.2 | 3.9 |
| 0 0 27 | 5.1080 | 17.35 | 2 | 13.3 | 0.2 | 26.8 | 5.0 |
| 0 0 30 | 4.5972 | 19.29 | 2 | 16.4 | 0.3 | 31.5 | 5.6 |
| 0 0 33 | 4.1793 | 21.24 | 2 | 17.2 | 0.3 | 30.7 | 4.4 |
| 0 0 36 | 3.8310 | 23.20 | 2 | 25.3 | 0.5 | 72.8 | 21.0 |
| 0 0 48 | 2.8732 | 31.10 | 2 | 121.0 | 5.9 | 73.1 | 12.1 |
| 1 0 4 | 2.6229 | 34.16 | 6 | 15.7 | 0.2 | 69.0 | 27.2 |
| 0 1 5 | 2.6187 | 34.21 | 6 | 5.6 | 0.0 | 17.7 | 1.8 |
| 1 0 7 | 2.6074 | 34.37 | 6 | 5.4 | 0.0 | 24.9 | 3.5 |
| 0 1 8 | 2.6005 | 34.46 | 6 | 70.8 | 4.8 | 91.8 | 47.3 |
| 1 0 10 | 2.5840 | 34.69 | 6 | 5.1 | 0.0 | 29.1 | 4.7 |
| 0 1 11 | 2.5745 | 34.82 | 6 | 8.8 | 0.1 | 23.6 | 3.1 |
| 1 0 13 | 2.5532 | 35.12 | 6 | 3.3 | 0.0 | 28.1 | 4.3 |
| 0 1 14 | 2.5415 | 35.29 | 6 | 9.0 | 0.1 | 18.8 | 1.9 |
| 1 0 16 | 2.5160 | 35.66 | 6 | 12.6 | 0.1 | 59.3 | 18.5 |
| 1 0 19 | 2.4732 | 36.29 | 6 | 2.9 | 0.0 | 14.2 | 1.0 |
| 0 1 20 | 2.4578 | 36.53 | 6 | 150.7 | 19.2 | 40.2 | 8.1 |
| 0 1 26 | 2.3567 | 38.16 | 6 | 0.9 | 0.0 | 15.4 | 1.1 |
| 1 0 28 | 2.3204 | 38.78 | 6 | 136.8 | 13.9 | 55.3 | 13.8 |
| 0 1 29 | 2.3019 | 39.10 | 6 | 3.5 | 0.0 | 16.1 | 1.2 |
| 0 0 60 | 2.2986 | 39.16 | 2 | 115.6 | 3.2 | 52.8 | 4.1 |
| 0 1 32 | 2.2454 | 40.13 | 6 | 22.2 | 0.3 | 82.7 | 29.1 |
| 1 0 40 | 2.0914 | 43.22 | 6 | 195.9 | 22.4 | 70.1 | 18.3 |
| 0 1 41 | 2.0722 | 43.65 | 6 | 1.1 | 0.0 | 22.2 | 1.8 |
| 1 0 43 | 2.0340 | 44.51 | 6 | 8.2 | 0.0 | 22.4 | 1.8 |
| 0 1 44 | 2.0150 | 44.95 | 6 | 7.5 | 0.0 | 36.3 | 4.6 |
| 1 0 46 | 1.9774 | 45.85 | 6 | 10.9 | 0.1 | 27.2 | 2.5 |
| 0 1 47 | 1.9587 | 46.32 | 6 | 0.6 | 0.0 | 39.3 | 5.1 |
| 1 0 49 | 1.9219 | 47.26 | 6 | 13.9 | 0.1 | 28.3 | 2.6 |
| 0 0 72 | 1.9155 | 47.42 | 2 | 12.0 | 0.0 | 113.6 | 13.7 |
| 0 1 50 | 1.9036 | 47.74 | 6 | 1.2 | 0.0 | 38.3 | 4.6 |
| 1 0 52 | 1.8677 | 48.72 | 6 | 47.3 | 1.0 | 37.7 | 4.3 |
| 0 1 53 | 1.8500 | 49.21 | 6 | 4.4 | 0.0 | 29.5 | 2.6 |
| 1 0 64 | 1.6670 | 55.04 | 6 | 20.5 | 0.1 | 20.7 | 1.1 |
| 0 0 84 | 1.6419 | 55.96 | 2 | 24.3 | 0.1 | 43.6 | 1.5 |
| 1 0 67 | 1.6211 | 56.74 | 6 | 3.5 | 0.0 | 25.8 | 1.6 |
| 0 1 68 | 1.6062 | 57.32 | 6 | 144.5 | 6.4 | 59.1 | 8.1 |
| 1 0 70 | 1.5770 | 58.48 | 6 | 7.6 | 0.0 | 26.4 | 1.6 |
| 0 1 71 | 1.5626 | 59.07 | 6 | 15.5 | 0.1 | 27.7 | 1.7 |
| 1 0 73 | 1.5345 | 60.26 | 6 | 12.0 | 0.0 | 24.8 | 1.3 |
| 0 1 74 | 1.5207 | 60.87 | 6 | 11.4 | 0.0 | 24.6 | 1.3 |
| 1 1 0 | 1.5188 | 60.95 | 6 | 177.5 | 8.4 | 36.1 | 2.8 |
| 1 1 6 | 1.5155 | 61.10 | 12 | 4.5 | 0.0 | 24.7 | 2.6 |
| 1 1 9 | 1.5114 | 61.28 | 12 | 5.4 | 0.0 | 30.6 | 4.0 |
| 1 1 12 | 1.5057 | 61.54 | 12 | 62.8 | 2.1 | 36.8 | 5.7 |
| 1 1 15 | 1.4985 | 61.87 | 12 | 4.6 | 0.0 | 23.6 | 2.3 |
| 1 0 76 | 1.4937 | 62.09 | 6 | 14.3 | 0.1 | 65.7 | 8.9 |
| 1 1 24 | 1.4683 | 63.28 | 12 | 5.0 | 0.0 | 20.7 | 1.7 |
| 1 1 27 | 1.4558 | 63.89 | 12 | 7.0 | 0.0 | 25.0 | 2.5 |
| 1 1 30 | 1.4421 | 64.57 | 12 | 8.9 | 0.0 | 29.3 | 3.4 |
| 0 1 80 | 1.4419 | 64.58 | 6 | 123.0 | 3.6 | 38.9 | 3.0 |
| 1 1 33 | 1.4274 | 65.32 | 12 | 9.8 | 0.0 | 28.6 | 3.1 |
| 1 1 36 | 1.4119 | 66.13 | 12 | 16.8 | 0.1 | 69.6 | 18.3 |
| 1 0 88 | 1.3464 | 69.80 | 6 | 101.1 | 2.0 | 87.7 | 13.5 |

## Limits

As a test, six supercells were drawn from the harmonic phonons' own distribution of displacements, with zero-point motion. This is the rms force that the harmonic constants miss in them, as a share of the whole, at the first of 100, 300 and 600 K where it passes 40%. A large share need not shift an element's mean frequency much.

| T (K) | All atoms of F2 | H | N | Mg | Ti |
| --- | --- | --- | --- | --- | --- |
| 600 | 37% | 41% | 25% | 46% | 35% |

Texture, absorption, anomalous scattering and diffuse scattering are left out. Each ordering is periodic, so lines that come only from its order would be weaker, broader or absent in a disordered sample. The neutron pattern is the nuclei's alone, with no magnetic lines. With the force constants interpolated between the supercell's own wave vectors, F2 has imaginary modes down to 0.13i THz, which are left out of any sum that meets them. At q = (0, 0, −3/2) in the conventional cell's reciprocal axes, interpolation gives 0.13i THz, and a supercell that holds that wave vector gives 0.38 THz. So that mode is an artefact of the interpolation. For Mg in F2 46% of the rms force isn't harmonic at 600 K, so that element's motion is rough from there. No separate long-range electric term is added to the phonons, so the splitting of longitudinal from transverse optical modes is missing at Γ and rough near it. Ordinary hydrogen gives neutrons a large incoherent background, and the deuteride's strengths would differ.
